# Piezoelectricity, polarisation and second harmonics: Ga2Sb5F21, polymorph S2

The nominal charges in Ga2Sb5F21 are Ga +3, Sb +3 and F -1.

## Strained cells

The point group 1 has no inversion centre, so a strain can polarise the crystal. The relaxed cell was strained in each of the six ways, in both senses, with the atoms held at their fractional places. Each cell gave its polarisation as a Berry phase, its stress and its forces, in r²SCAN+rVV10 in our DFT code, on a mesh of 6×3×3 k-points. Shears are engineering strains, and a positive stress is a tension. The phases are along the cell's three vectors, in cycles, and only their changes mean anything. For each cell our DFT code printed the axis, the mesh, and the electronic, ionic and total phases, and returned the stress in GPa, as xx, yy, zz, yz, xz and xy, and the forces in eV/Å:

```
strain xx +1%
b1 6×3×3 -0.87786539 123.35586673 122.47800133
b2 6×3×3 -0.21790485 122.82391307 122.60600822
b3 6×3×3 0.52021302 110.99713152 111.51734455
stress 1.6673 0.6756 0.8868 -0.0835 0.1117 -0.0442
F1 -0.04703 -0.03453 -0.02988
F2 -0.14908 -0.05205 -0.07407
F3 -0.04619 0.02269 -0.02160
F4 -0.07352 -0.04213 0.01549
F5 -0.01196 -0.00735 -0.02526
F6 -0.04779 -0.02381 -0.05298
F7 -0.15142 0.01525 -0.06407
F8 0.07526 0.03897 0.00533
F9 -0.27440 0.09309 -0.04952
F10 -0.00563 -0.03164 -0.03179
F11 -0.10956 -0.08315 0.00141
F12 0.06163 -0.03230 -0.01414
F13 -0.15943 0.07119 -0.06251
F14 -0.01251 -0.00554 -0.01545
F15 -0.00799 0.04594 0.01139
F16 -0.06769 0.00531 0.07813
F17 0.08366 -0.06842 -0.06616
F18 -0.13681 0.01597 0.06634
F19 -0.00381 0.04112 -0.02412
F20 -0.08529 -0.03372 0.02958
F21 -0.00365 -0.04607 0.03461
Ga1 -0.01038 0.01951 -0.03675
Ga2 -0.02295 -0.02955 0.01798
Sb1 0.31000 -0.06251 0.09317
Sb2 0.30020 0.04359 0.01706
Sb3 0.27048 -0.00331 0.08445
Sb4 0.05142 0.14463 0.08113
Sb5 0.27442 -0.00118 0.03221

strain xx -1%
b1 6×3×3 -0.84670993 123.35586673 122.50915679
b2 6×3×3 -0.21924376 122.82391307 122.60466931
b3 6×3×3 0.51959768 110.99713152 111.51672920
stress -1.7516 -0.7128 -0.9537 0.0864 -0.1250 0.0498
F1 0.04763 0.03407 0.03147
F2 0.15396 0.05520 0.07794
F3 0.04697 -0.02332 0.02301
F4 0.07396 0.04494 -0.01532
F5 0.01120 0.00771 0.02845
F6 0.04900 0.02324 0.05399
F7 0.15964 -0.01837 0.07159
F8 -0.08027 -0.04485 -0.00977
F9 0.29640 -0.10385 0.05701
F10 0.00620 0.03150 0.03285
F11 0.11294 0.08740 -0.00134
F12 -0.06426 0.03631 0.01456
F13 0.16773 -0.07789 0.06827
F14 0.01357 0.00393 0.01548
F15 0.00905 -0.04670 -0.01427
F16 0.06839 -0.00545 -0.08141
F17 -0.08435 0.06945 0.06754
F18 0.14367 -0.01519 -0.07653
F19 0.00755 -0.04519 0.02308
F20 0.08599 0.03450 -0.03236
F21 0.00575 0.04710 -0.03699
Ga1 0.01128 -0.01809 0.03826
Ga2 0.02036 0.03355 -0.01114
Sb1 -0.33208 0.07334 -0.09912
Sb2 -0.31053 -0.04720 -0.01327
Sb3 -0.28010 0.01060 -0.09059
Sb4 -0.05491 -0.14721 -0.08344
Sb5 -0.28474 0.00048 -0.03799

strain yy +1%
b1 6×3×3 -0.86055538 123.35586673 122.49531134
b2 6×3×3 -0.22376593 122.82391307 122.60014714
b3 6×3×3 0.52008500 110.99713152 111.51721652
stress 0.6738 1.7141 0.7618 0.0344 -0.0526 0.0614
F1 -0.05533 -0.20538 -0.07652
F2 -0.03185 -0.04896 -0.03369
F3 -0.06443 0.00138 -0.03706
F4 -0.06666 -0.12405 0.03887
F5 -0.04312 -0.10968 0.00735
F6 -0.02402 -0.02986 -0.04445
F7 -0.04384 0.00166 -0.02527
F8 0.04520 0.01752 -0.03174
F9 -0.04529 0.02387 0.00676
F10 0.00291 -0.07299 -0.01445
F11 -0.09919 -0.13242 -0.00101
F12 0.01400 0.00600 0.02928
F13 -0.06895 0.06177 -0.03761
F14 -0.03144 -0.06090 -0.00305
F15 0.02125 0.08523 -0.00674
F16 -0.02148 0.02529 0.03481
F17 0.06911 -0.09906 -0.09440
F18 -0.00574 0.02015 -0.01288
F19 -0.01953 0.05637 -0.01240
F20 -0.10092 0.00772 0.02425
F21 -0.01763 -0.05873 0.00460
Ga1 0.02316 -0.10240 0.03154
Ga2 0.00257 0.09508 -0.00086
Sb1 0.13292 0.11505 -0.03320
Sb2 0.09555 0.03788 0.04553
Sb3 0.13440 0.18404 0.14504
Sb4 0.05943 0.20831 0.11405
Sb5 0.13890 0.09712 -0.01677

strain yy -1%
b1 6×3×3 -0.86425701 123.35586673 122.49160971
b2 6×3×3 -0.21334158 122.82391307 122.61057149
b3 6×3×3 0.51971388 110.99713152 111.51684540
stress -0.7148 -1.8283 -0.8140 -0.0342 0.0527 -0.0691
F1 0.06094 0.21930 0.08698
F2 0.03054 0.05072 0.03252
F3 0.06986 0.00636 0.03905
F4 0.06952 0.12843 -0.04077
F5 0.04803 0.11639 -0.00894
F6 0.02226 0.03009 0.04222
F7 0.04299 0.00010 0.02374
F8 -0.04735 -0.01939 0.03182
F9 0.04411 -0.02252 -0.00746
F10 -0.00511 0.07879 0.01134
F11 0.10607 0.13520 0.00021
F12 -0.01568 -0.00556 -0.03122
F13 0.07159 -0.06487 0.03901
F14 0.03166 0.06624 0.00902
F15 -0.02535 -0.09211 0.00938
F16 0.01976 -0.02608 -0.03365
F17 -0.07119 0.09842 0.09742
F18 0.00524 -0.02080 0.01186
F19 0.02430 -0.06000 0.00934
F20 0.11064 -0.01038 -0.02734
F21 0.02156 0.05983 -0.00344
Ga1 -0.02809 0.10621 -0.03517
Ga2 -0.00591 -0.09628 0.00896
Sb1 -0.13603 -0.12184 0.03641
Sb2 -0.09879 -0.04464 -0.04340
Sb3 -0.13939 -0.19539 -0.15795
Sb4 -0.06421 -0.21057 -0.11669
Sb5 -0.14198 -0.10566 0.01673

strain zz +1%
b1 6×3×3 -0.86262096 123.35586673 122.49324577
b2 6×3×3 -0.21812528 122.82391307 122.60578779
b3 6×3×3 0.51661896 110.99713152 111.51375048
stress 0.8929 0.7676 1.6065 0.0470 -0.0422 0.0138
F1 -0.03175 -0.05681 -0.05849
F2 -0.11022 -0.05090 -0.13529
F3 -0.01784 0.02032 -0.02926
F4 -0.07365 -0.05822 0.07501
F5 -0.03744 -0.06235 0.02030
F6 -0.05518 -0.02624 -0.16372
F7 -0.07129 0.00275 -0.07086
F8 0.01688 -0.02306 -0.06237
F9 -0.04569 0.01811 -0.03100
F10 -0.03844 -0.02045 -0.07382
F11 -0.02897 -0.02723 0.00384
F12 0.01557 -0.00793 0.01375
F13 -0.05433 0.03977 -0.05109
F14 -0.02508 -0.04534 0.01998
F15 -0.04058 0.01356 0.03287
F16 -0.06550 -0.00054 0.14688
F17 0.08048 -0.09969 -0.12749
F18 -0.12246 0.02556 0.09866
F19 -0.00762 0.02859 -0.04553
F20 -0.03549 -0.02580 0.02560
F21 0.01800 -0.03537 0.07355
Ga1 0.02393 0.06071 -0.06125
Ga2 0.01941 -0.02479 0.03038
Sb1 0.14431 0.07376 -0.02007
Sb2 0.24232 0.04080 0.02218
Sb3 0.11592 0.05459 0.09240
Sb4 -0.00722 0.09925 0.25208
Sb5 0.19193 0.08699 0.02276

strain zz -1%
b1 6×3×3 -0.86235849 123.35586673 122.49350823
b2 6×3×3 -0.21900626 122.82391307 122.60490681
b3 6×3×3 0.52330516 110.99713152 111.52043668
stress -0.9474 -0.8080 -1.7119 -0.0563 0.0439 -0.0150
F1 0.03180 0.05767 0.06091
F2 0.11362 0.05405 0.13923
F3 0.01780 -0.02058 0.02989
F4 0.07486 0.06104 -0.07349
F5 0.03551 0.06404 -0.01318
F6 0.06377 0.02643 0.17579
F7 0.07202 -0.00179 0.07106
F8 -0.01489 0.02567 0.06758
F9 0.04456 -0.01748 0.03142
F10 0.04478 0.01868 0.07962
F11 0.02862 0.02631 -0.00060
F12 -0.01340 0.00645 -0.01808
F13 0.05487 -0.04135 0.05129
F14 0.02765 0.04449 -0.02760
F15 0.04387 -0.01302 -0.03560
F16 0.07307 -0.00032 -0.15856
F17 -0.08389 0.10307 0.12915
F18 0.12940 -0.02805 -0.10338
F19 0.00501 -0.02777 0.05060
F20 0.03574 0.02678 -0.02745
F21 -0.02265 0.03333 -0.08241
Ga1 -0.02843 -0.06302 0.06396
Ga2 -0.02475 0.02821 -0.02705
Sb1 -0.14940 -0.07434 0.02368
Sb2 -0.25127 -0.04343 -0.02139
Sb3 -0.11639 -0.05317 -0.10086
Sb4 0.00513 -0.10065 -0.26238
Sb5 -0.19704 -0.09124 -0.02219

strain yz +2%
b1 6×3×3 -0.86575471 123.35586673 122.49011202
b2 6×3×3 -0.22082066 122.82391307 122.60309241
b3 6×3×3 0.51539184 110.99713152 111.51252337
stress -0.1939 0.0363 0.0630 1.2535 -0.0152 -0.0574
F1 -0.03431 -0.15846 -0.12251
F2 -0.05599 -0.08948 -0.08079
F3 0.04575 -0.06300 0.06659
F4 0.08239 0.11064 -0.09516
F5 0.04223 0.06978 -0.08269
F6 -0.02119 -0.03798 -0.02866
F7 0.07346 -0.02434 0.04644
F8 0.03331 -0.05189 -0.04160
F9 0.03824 0.00511 0.04576
F10 0.03504 0.01928 0.04164
F11 0.04041 0.04434 -0.03716
F12 -0.00776 0.04866 0.01898
F13 0.10674 -0.07366 0.08917
F14 -0.02826 -0.06725 -0.04020
F15 0.01097 -0.04925 0.02151
F16 -0.01631 0.05475 0.00604
F17 0.13754 -0.18601 -0.21441
F18 0.01190 0.00238 0.04408
F19 -0.02531 0.00409 0.04196
F20 0.07354 0.06638 -0.05941
F21 -0.01946 -0.02966 -0.02737
Ga1 -0.05808 0.05443 0.04466
Ga2 -0.04093 -0.02585 -0.04719
Sb1 -0.02062 -0.02639 0.04234
Sb2 0.01067 0.03156 0.06264
Sb3 -0.08920 0.24367 0.07150
Sb4 -0.22514 0.15437 0.16567
Sb5 -0.09962 -0.02620 0.06815

strain yz -2%
b1 6×3×3 -0.85932673 123.35586673 122.49654000
b2 6×3×3 -0.21637067 122.82391307 122.60754240
b3 6×3×3 0.52445267 110.99713152 111.52158420
stress 0.1454 -0.1011 -0.1436 -1.2766 0.0222 0.0522
F1 0.04343 0.17749 0.13400
F2 0.05961 0.08944 0.08295
F3 -0.04292 0.05918 -0.06391
F4 -0.07590 -0.10207 0.08696
F5 -0.03854 -0.05868 0.08107
F6 0.02027 0.03769 0.02929
F7 -0.07492 0.02700 -0.04632
F8 -0.03272 0.05927 0.05000
F9 -0.03872 -0.00606 -0.04619
F10 -0.03623 -0.01627 -0.04167
F11 -0.04094 -0.04455 0.03706
F12 0.01260 -0.05081 -0.02838
F13 -0.10119 0.07123 -0.08589
F14 0.03463 0.08224 0.04433
F15 -0.01407 0.04381 -0.02001
F16 0.01399 -0.05592 -0.00697
F17 -0.15236 0.19923 0.22685
F18 -0.01120 -0.00404 -0.04153
F19 0.03060 -0.00649 -0.04278
F20 -0.06978 -0.06260 0.05558
F21 0.02443 0.03012 0.02867
Ga1 0.05600 -0.05127 -0.04678
Ga2 0.03976 0.02378 0.05457
Sb1 0.00748 0.01108 -0.04761
Sb2 -0.01290 -0.02941 -0.05998
Sb3 0.07652 -0.25810 -0.08421
Sb4 0.24147 -0.17068 -0.18423
Sb5 0.08159 0.00543 -0.06489

strain xz +2%
b1 6×3×3 -0.86726897 123.35586673 122.48859775
b2 6×3×3 -0.21633514 122.82391307 122.60757792
b3 6×3×3 0.51160733 110.99713152 111.50873885
stress 0.1835 -0.1315 -0.1465 -0.0191 1.6875 -0.1301
F1 -0.07104 -0.04659 -0.07265
F2 -0.17803 -0.07800 -0.20146
F3 -0.04092 -0.01106 -0.01533
F4 0.07992 0.08891 -0.09958
F5 0.00845 0.03477 0.01637
F6 -0.10140 -0.04107 -0.14178
F7 -0.17028 0.02667 -0.13767
F8 0.03178 0.03048 0.02468
F9 -0.11526 0.01747 -0.09940
F10 -0.08006 -0.00421 -0.11509
F11 0.03706 0.05421 -0.02274
F12 -0.02698 -0.00047 0.00932
F13 -0.14601 0.08107 -0.11047
F14 0.01177 0.04345 0.05179
F15 0.08254 -0.00150 -0.08607
F16 0.15296 -0.02232 -0.18257
F17 -0.13858 0.14172 0.16878
F18 0.20709 -0.03403 -0.17088
F19 -0.02986 -0.04871 0.05442
F20 0.04550 0.01955 -0.04454
F21 0.06482 -0.04285 0.09061
Ga1 -0.10327 0.02048 0.05703
Ga2 0.05062 0.03764 0.00631
Sb1 0.10724 -0.01791 0.14281
Sb2 0.00676 0.09602 0.38863
Sb3 0.11292 -0.01923 0.21799
Sb4 0.17837 -0.17076 -0.03586
Sb5 0.02388 -0.15373 0.30734

strain xz -2%
b1 6×3×3 -0.85731164 123.35586673 122.49855509
b2 6×3×3 -0.22080418 122.82391307 122.60310889
b3 6×3×3 0.52809271 110.99713152 111.52522423
stress -0.2897 0.0791 0.0257 0.0182 -1.6978 0.1312
F1 0.07364 0.04890 0.07570
F2 0.20150 0.08931 0.21954
F3 0.04279 0.00993 0.01666
F4 -0.07464 -0.08012 0.09619
F5 -0.01297 -0.03315 -0.00815
F6 0.11153 0.04241 0.15684
F7 0.18972 -0.02985 0.14806
F8 -0.03566 -0.03066 -0.02548
F9 0.11873 -0.01904 0.09849
F10 0.09039 0.00271 0.12985
F11 -0.03664 -0.05484 0.02599
F12 0.02410 0.00006 -0.01152
F13 0.15977 -0.09039 0.11442
F14 -0.01070 -0.04452 -0.05405
F15 -0.07151 0.00171 0.07561
F16 -0.13985 0.02232 0.16414
F17 0.13072 -0.13236 -0.15856
F18 -0.17998 0.03334 0.14937
F19 0.02617 0.04642 -0.04644
F20 -0.04235 -0.01710 0.04182
F21 -0.07104 0.04283 -0.10431
Ga1 0.09693 -0.02843 -0.04996
Ga2 -0.05206 -0.02796 -0.00289
Sb1 -0.10926 0.01390 -0.13863
Sb2 -0.05402 -0.10873 -0.38899
Sb3 -0.13951 0.02186 -0.22396
Sb4 -0.18033 0.16778 0.01018
Sb5 -0.05547 0.15369 -0.30998

strain xy +2%
b1 6×3×3 -0.86420340 123.35586673 122.49166333
b2 6×3×3 -0.22764771 122.82391307 122.59626536
b3 6×3×3 0.52012792 110.99713152 111.51725944
stress -0.1285 0.0914 -0.0035 -0.0564 -0.1317 1.1859
F1 -0.07085 -0.08469 -0.03683
F2 -0.09033 -0.08355 -0.06218
F3 0.04445 -0.01144 0.01852
F4 -0.10071 -0.15068 0.06643
F5 -0.05012 -0.06079 0.00082
F6 -0.02003 0.01560 -0.02593
F7 0.08479 -0.07446 0.04090
F8 0.08013 0.08203 0.01979
F9 0.20831 -0.12125 0.01713
F10 -0.01769 0.03957 0.04702
F11 -0.16172 -0.17672 0.01668
F12 -0.06275 0.05860 -0.01315
F13 0.18715 -0.14024 0.10247
F14 -0.00260 -0.00174 0.01646
F15 0.04850 0.07395 0.00251
F16 0.00810 -0.01264 -0.02110
F17 -0.13547 0.15076 0.14488
F18 0.00483 -0.03401 -0.01210
F19 0.08180 -0.04885 -0.01828
F20 -0.02018 -0.08994 0.03572
F21 -0.06319 -0.04610 -0.00549
Ga1 0.02270 -0.02879 -0.05248
Ga2 -0.09000 -0.09022 -0.02034
Sb1 -0.10117 0.22285 0.00271
Sb2 0.07325 0.10266 0.08000
Sb3 -0.05538 0.21887 -0.05569
Sb4 0.23125 0.05702 -0.22645
Sb5 -0.03308 0.23420 -0.06204

strain xy -2%
b1 6×3×3 -0.86069151 123.35586673 122.49517522
b2 6×3×3 -0.20951183 122.82391307 122.61440124
b3 6×3×3 0.51961566 110.99713152 111.51674718
stress 0.0590 -0.1695 -0.0611 0.0534 0.1294 -1.1932
F1 0.07318 0.09342 0.04151
F2 0.09363 0.08258 0.06678
F3 -0.03985 0.00628 -0.01516
F4 0.11057 0.16179 -0.07799
F5 0.05179 0.06737 -0.00146
F6 0.02062 -0.01244 0.02622
F7 -0.08210 0.07526 -0.04062
F8 -0.09260 -0.08896 -0.02355
F9 -0.19611 0.11857 -0.01583
F10 0.01316 -0.03332 -0.04867
F11 0.18214 0.19828 -0.01963
F12 0.05563 -0.05041 0.01239
F13 -0.17265 0.13397 -0.09279
F14 0.00266 0.00286 -0.01613
F15 -0.05531 -0.08364 -0.00031
F16 -0.00993 0.00929 0.02081
F17 0.12747 -0.14228 -0.13522
F18 -0.00418 0.03322 0.01257
F19 -0.07322 0.04190 0.01362
F20 0.02858 0.09162 -0.03823
F21 0.07118 0.05195 0.00893
Ga1 -0.01738 0.03173 0.05281
Ga2 0.09030 0.08903 0.02330
Sb1 0.08642 -0.23204 -0.00291
Sb2 -0.07985 -0.09697 -0.08459
Sb3 0.04040 -0.22130 0.03865
Sb4 -0.24302 -0.08458 0.21800
Sb5 0.01843 -0.24319 0.07749
```

A change of one cycle is a polarisation of one electron's charge times that vector over the volume. For the strain xx the phases change by -0.03116, 0.00134, 0.00062 over 2%. Multiplying by the unstrained vectors, dividing by 396.89 Å³ and by the strain, and taking 1 e/Å² as 16.022 C/m² gives -0.294, 0.023, 0.013 C/m² along x, y and z. Here and below a 3×6 matrix has the polarisation along x, y and z as rows and the strains xx, yy, zz, yz, xz and xy as columns. With the atoms held, and averaged over the symmetry, the piezoelectric tensor e in C/m² is:

```
-0.294   0.007  -0.001  -0.038  -0.043  -0.041
 0.023  -0.179   0.012  -0.040   0.035  -0.156
 0.013   0.008  -0.133  -0.090  -0.164   0.006
```

Real atoms don't stay put. The strain's forces on them, Λ, shift them by Φ⁻¹Λ, where Φ is the force constants, and the Born charges turn those shifts into a polarisation. The shifts, in Å for a strain of 1, are the following for one atom of each site, along x, y and z:

| Site | xx | yy | zz | yz | xz | xy |
| --- | --- | --- | --- | --- | --- | --- |
| F1 | 0.17 0.14 -0.76 | -0.97 -0.48 1.00 | -1.94 1.65 -0.22 | 0.43 0.49 -0.97 | -2.40 2.27 -0.05 | -0.45 -0.36 0.38 |
| F2 | -2.51 0.06 1.29 | 0.37 -1.51 -0.20 | -0.01 -1.41 -1.03 | 0.11 -3.02 0.17 | 0.23 -1.17 -0.66 | -0.44 -1.71 0.31 |
| F3 | -1.10 0.24 -0.31 | -1.39 -0.16 2.40 | 0.04 0.34 0.36 | -0.02 -0.22 1.85 | 0.64 -0.74 -0.22 | 1.64 0.19 0.16 |
| F4 | -1.93 -0.60 -0.54 | 0.63 -1.29 0.52 | -0.44 1.79 1.71 | -0.32 2.26 -0.28 | -0.47 0.93 -0.28 | -0.53 -0.39 0.05 |
| F5 | -0.16 0.09 -1.50 | 0.26 -1.08 -0.19 | 1.78 -0.83 0.96 | 0.74 0.16 -0.06 | 0.20 0.82 1.77 | -0.24 0.44 -0.11 |
| F6 | 0.13 -0.76 -0.33 | 1.24 0.74 -1.74 | 2.62 -1.11 -5.06 | 0.71 0.28 -1.40 | -0.96 0.46 -0.97 | -0.51 0.39 0.00 |
| F7 | -0.47 0.26 0.81 | -0.15 -0.53 0.55 | 1.77 -0.19 -0.82 | 1.34 0.54 -0.41 | 0.11 1.24 -0.55 | -0.89 -1.39 -0.45 |
| F8 | 0.88 1.43 -1.20 | 0.36 -0.56 0.10 | 1.32 -1.45 -1.67 | 0.49 -1.04 0.04 | 1.43 -1.57 1.35 | 1.01 0.50 0.59 |
| F9 | -0.91 0.20 -0.79 | -0.48 0.09 0.18 | 0.80 -1.56 -0.69 | 0.58 -0.23 0.71 | -0.62 -1.34 -1.91 | 1.24 0.40 0.11 |
| F10 | 0.73 0.77 -0.08 | 0.60 -2.27 -0.68 | -1.33 -0.92 0.48 | -0.90 -0.55 0.26 | 0.77 -1.84 -1.86 | -0.02 0.45 0.06 |
| F11 | -0.80 -0.08 0.07 | 0.89 -3.16 -0.32 | -0.30 -0.72 2.35 | 0.34 -0.49 -0.25 | 0.06 0.71 0.31 | -1.12 0.09 -0.24 |
| F12 | 1.17 -1.24 0.84 | 0.46 0.73 0.23 | 2.68 2.08 0.70 | 1.68 2.29 -0.68 | 0.06 0.97 -0.66 | -1.59 0.08 -0.54 |
| F13 | -0.97 -0.30 1.14 | 0.24 1.99 -1.23 | 2.00 3.20 -0.84 | -0.01 0.37 1.09 | -0.27 2.80 0.54 | 0.50 -0.92 0.01 |
| F14 | -1.25 -0.42 -0.48 | -0.85 -1.06 0.13 | 0.60 -1.01 1.51 | 0.04 -0.45 0.31 | -1.21 1.11 -0.13 | 0.75 0.14 0.73 |
| F15 | 1.56 -0.81 0.32 | -0.26 3.33 0.42 | -2.46 2.04 0.40 | -0.08 0.51 0.51 | -0.83 0.44 -0.14 | 0.81 0.18 0.48 |
| F16 | -0.50 0.84 0.30 | 0.22 -2.15 1.26 | 0.62 1.51 2.97 | -0.09 0.66 1.19 | 2.38 -0.98 0.02 | 0.16 -0.96 -0.36 |
| F17 | 1.57 0.24 0.50 | 1.92 -0.12 0.66 | -0.64 -0.75 0.79 | -0.42 -0.38 -1.33 | 0.21 -0.86 1.69 | -0.99 0.68 0.29 |
| F18 | -0.41 1.12 0.82 | -0.79 1.65 -0.46 | -1.31 0.61 -0.02 | -0.47 0.75 0.13 | 0.34 -0.77 -0.70 | 0.59 -0.81 0.09 |
| F19 | 0.28 0.72 -0.67 | -1.04 1.37 -0.73 | -3.72 -2.26 -2.64 | -1.50 -1.34 0.08 | -0.14 -0.58 -0.25 | 0.82 -0.02 0.36 |
| F20 | -1.14 -0.19 0.07 | -1.61 0.74 -2.07 | -0.67 -1.06 -2.80 | 0.37 -1.03 -2.89 | 0.43 -0.81 -1.87 | -1.10 -0.69 -0.40 |
| F21 | 0.16 -0.78 0.81 | -0.72 -0.74 0.00 | -3.80 1.06 2.20 | -1.73 0.43 0.54 | 0.25 -0.82 -0.06 | 0.07 -0.40 -0.22 |
| Ga1 | 0.14 0.58 -0.09 | 0.11 -1.38 0.82 | -0.79 -0.43 0.61 | -0.67 -0.28 0.85 | 0.83 -0.80 0.09 | 0.59 0.20 -0.15 |
| Ga2 | 0.39 -0.65 0.10 | -0.16 1.98 -0.85 | -0.55 -0.14 -1.45 | -0.33 0.17 -0.65 | -0.24 0.02 -0.42 | -0.47 -0.04 -0.02 |
| Sb1 | 1.10 0.55 -0.51 | 0.24 1.34 -0.27 | 1.51 -0.64 -0.89 | 0.43 -0.42 0.44 | -0.42 0.04 1.51 | 0.76 1.36 0.44 |
| Sb2 | 0.36 0.05 -0.11 | -0.26 0.54 -0.05 | 0.27 -0.10 -0.24 | -0.58 -0.55 0.30 | 0.06 -0.76 0.89 | 0.04 0.17 -0.75 |
| Sb3 | 1.77 -0.19 -0.67 | 0.32 1.85 -0.64 | 0.05 0.86 0.70 | -0.28 0.61 0.62 | -0.82 0.98 1.25 | 0.51 0.38 -0.22 |
| Sb4 | 0.71 0.12 0.64 | 0.41 -0.29 0.65 | -0.19 -0.42 2.15 | -0.48 -0.20 -0.27 | 0.39 -0.07 0.18 | -0.20 0.92 -0.25 |
| Sb5 | 1.05 -1.39 0.35 | 0.41 0.41 0.48 | 2.09 -0.14 0.49 | 0.64 0.67 0.09 | 0.00 0.35 1.16 | -0.98 1.09 -0.35 |

They add this to e, in C/m²:

```
 1.011   0.417   0.721  -0.297   0.026   0.068
-0.088   0.968  -0.116   0.062  -0.299   0.729
-0.053   0.030   0.028   0.315   1.003  -0.402
```

So the whole tensor is:

```
 0.718   0.424   0.720  -0.335  -0.017   0.027
-0.065   0.788  -0.104   0.022  -0.265   0.573
-0.040   0.038  -0.105   0.225   0.840  -0.396
```

Its largest entry has a size of 0.84 ± 0.02 C/m². Worked out again, it changes by 0.003 with every frequency raised by 0.12%, as the tests moved the first frozen mode, with its noise added in quadrature; by 0.019 with the Born charges raised by the program's estimate of their error. In quadrature those give 0.019. With the field's response in HSE06 instead it is 0.84 C/m², which the error bar leaves out.

The same shifts lower the elastic constants by ΛᵀΦ⁻¹Λ/V, from a mean of 171.3 GPa for C₁₁, C₂₂ and C₃₃ with the atoms held to 48.6. At zero field, in GPa, they are:

```
49.4  17.0  24.1  -2.8   4.6  -0.5
17.0  59.8  22.0   1.2  -0.1  -9.0
24.1  22.0  36.7  -7.4  -8.2   3.6
-2.8   1.2  -7.4  25.5   2.3  -1.0
 4.6  -0.1  -8.2   2.3  22.9  -3.1
-0.5  -9.0   3.6  -1.0  -3.1   8.6
```

The response to a stress is d = e C⁻¹, in pC/N:

```
  6.39   -0.74   15.39   -8.40    3.90   -3.44
 14.09   55.46  -66.03  -11.74  -17.17  145.62
-17.06  -18.54   38.26   12.26   43.77  -65.37
```

Over all directions, the largest longitudinal coefficient, the charge on two faces for a force across them, is 99.7 ± 5.3 pC/N, along (0.46, 0.87, -0.17). Worked out again, it changes by 4.65 with every frequency raised by 0.12%, as the tests moved the first frozen mode, with its noise added in quadrature; by 2.39 with the Born charges raised by the program's estimate of their error. In quadrature those give 5.23. With the field's response in HSE06 instead it is 99.4 pC/N, which the error bar leaves out. The strained cells' mesh, cutoff and step weren't tested, and aren't in these error bars. In Kelvin's form, which doubles the shear constants, the lowest eigenvalue of the elastic constants is 6.7 GPa.

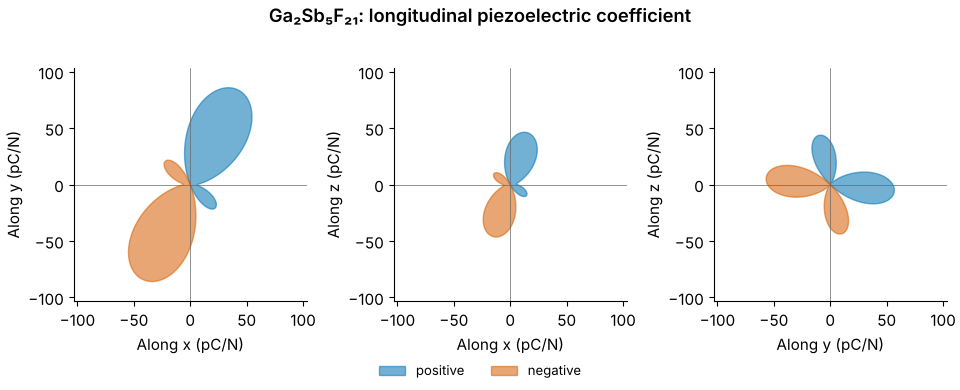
The longitudinal piezoelectric coefficient of polymorph S2 of Ga2Sb5F21 in the three Cartesian planes. The distance from the centre is its size along that direction, and the colour its sign. A plane that looks empty has almost none.

## Polarisation

The point group 1 is polar. A polarisation has a meaning only against a non-polar reference, and the nearest centrosymmetric arrangement that was found in this cell needs an atom to move by 1.05 Å, so none is given.

## Second harmonics

Third-order perturbation theory in r²SCAN gives the electrons' static second-order susceptibility, half of which is the second-harmonic tensor. In pm/V, with the harmonic's polarisation as rows and the pump's pairs xx, yy, zz, yz, xz and xy as columns, it returned the susceptibility:

```
-0.5788  -1.3712  -2.0085   0.7511   0.0482  -0.0443
-0.0443  -2.2922  -0.2231  -0.1845   0.7511  -1.3712
 0.0482  -0.1845   0.3171  -0.2231  -2.0085   0.7511
```

Halved and averaged over the symmetry, that is:

```
-0.289  -0.686  -1.004   0.376   0.024  -0.022
-0.022  -1.146  -0.112  -0.092   0.376  -0.686
 0.024  -0.092   0.159  -0.112  -1.004   0.376
```

The largest static second-harmonic coefficient is d₂₂ = -1.146 ± 0.015 pm/V, and the root mean square for a powder is 1.07. That error bar is the program's own bound. These are the limits at long wavelength. The indices' dispersion, which decides whether the phases can be matched, isn't included.

The error bars are numerical, and rounded up. They leave out the functional's own error, which is usually the larger, and all effects of temperature.

```
Our DFT code, r²SCAN+rVV10, the stress and forces of a strained cell: 28 atoms (P1 at rest), 6×3×3 k-points, 500 eV, 10 s (median of 12 runs) on one NVIDIA GB200 GPU
```

## Limits

All values are at 0 K, for a single domain.
